# Thermoelectric transport: TiXeO3, polymorph S18

The bands are VASP's, in r²SCAN, with a Hubbard U where the polymorph has one.

The nominal charges in TiXeO3 are Ti +4, Xe +2 and O -2.

## Thermoelectric transport in TiXeO3 (S18)

The values are those of state S18, which stands for the polymorph. The bands, and any rates of scattering, are those of the calculation of the carriers.

### From the bands alone

The Seebeck coefficient S is the mean entropy that a carrier takes with it, over its charge. It depends on how the time between collisions changes with energy, and not on its size, so with few carriers, all of one kind, the bands nearly settle it. Rigid bands are filled to each doping. Two simple models show how much it hangs on the scattering: one time for all carriers, and a rate in proportion to the density of states, as sound waves give. σ/τ is the conductivity for each second of that one time. A mean S is tr(σS)/tr σ, in which each direction counts by its conductivity, so off-diagonal terms can put it outside the three entries shown. The second model's rate can turn the sign of S, which is that model's doing and no prediction. Where heat excites about as many carriers as the doping gives, electrons and holes cancel in S, which then hangs on the gap and on the ratio of their times.

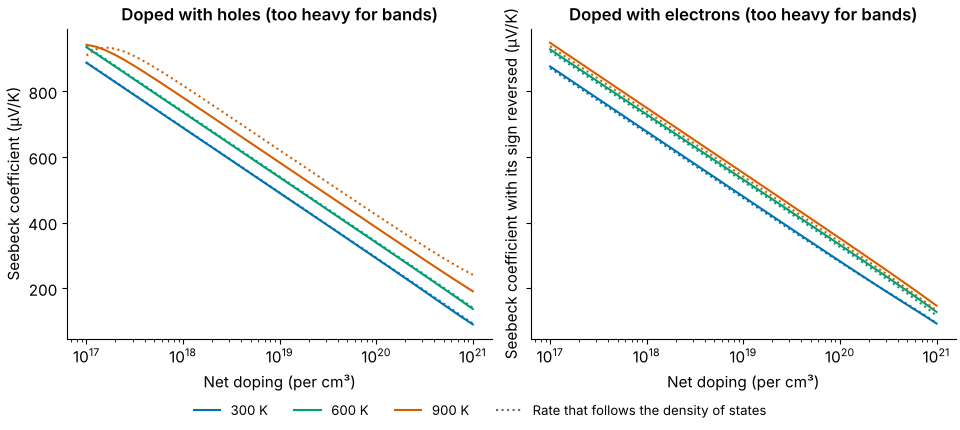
The Seebeck coefficient of TiXeO3 (S18) from its bands alone, for grains side by side. Solid lines give every carrier the same time between collisions, and dotted ones a rate of scattering in proportion to the density of states. Where the carriers are too heavy for bands, the values are only formal.

With holes, which are too heavy for band transport, so that these are formal values, BoltzTraP2's sums give the following, with S in μV/K:

| T (K) | Net doping per cm³ | Fermi level into the band (eV) | S xx | S yy | S zz | Mean S | Mean S in the second model | σ/τ (S/(m s)) |
| --- | --- | --- | --- | --- | --- | --- | --- | --- |
| 300 | 10¹⁷ | −0.244 | +878 | +931 | +879 | +888 | +889 | 7.24×10¹² |
| 300 | 3×10¹⁷ | −0.216 | +783 | +837 | +784 | +793 | +794 | 2.17×10¹³ |
| 300 | 10¹⁸ | −0.184 | +679 | +733 | +681 | +689 | +690 | 7.23×10¹³ |
| 300 | 3×10¹⁸ | −0.156 | +584 | +638 | +586 | +594 | +596 | 2.17×10¹⁴ |
| 300 | 10¹⁹ | −0.125 | +481 | +535 | +482 | +491 | +492 | 7.21×10¹⁴ |
| 300 | 3×10¹⁹ | −0.096 | +386 | +440 | +387 | +396 | +397 | 2.14×10¹⁵ |
| 300 | 10²⁰ | −0.064 | +281 | +337 | +282 | +291 | +293 | 6.93×10¹⁵ |
| 300 | 3×10²⁰ | −0.034 | +183 | +245 | +184 | +195 | +198 | 1.90×10¹⁶ |
| 300 | 10²¹ | +0.007 | +70 | +155 | +73 | +90 | +92 | 4.65×10¹⁶ |
| 600 | 10¹⁷ | −0.518 | +919 | +976 | +928 | +935 | +937 | 3.64×10¹² |
| 600 | 3×10¹⁷ | −0.461 | +824 | +882 | +833 | +840 | +843 | 1.09×10¹³ |
| 600 | 10¹⁸ | −0.399 | +721 | +778 | +729 | +736 | +739 | 3.64×10¹³ |
| 600 | 3×10¹⁸ | −0.342 | +626 | +683 | +635 | +642 | +644 | 1.09×10¹⁴ |
| 600 | 10¹⁹ | −0.280 | +522 | +580 | +531 | +538 | +541 | 3.63×10¹⁴ |
| 600 | 3×10¹⁹ | −0.223 | +427 | +485 | +436 | +443 | +446 | 1.08×10¹⁵ |
| 600 | 10²⁰ | −0.160 | +323 | +381 | +332 | +339 | +342 | 3.55×10¹⁵ |
| 600 | 3×10²⁰ | −0.100 | +227 | +285 | +237 | +244 | +246 | 1.02×10¹⁶ |
| 600 | 10²¹ | −0.028 | +118 | +178 | +131 | +137 | +141 | 2.86×10¹⁶ |
| 900 | 10¹⁷ | −0.802 | +932 | +965 | +1016 | +942 | +910 | 2.53×10¹² |
| 900 | 3×10¹⁷ | −0.717 | +870 | +906 | +951 | +881 | +911 | 7.51×10¹² |
| 900 | 10¹⁸ | −0.624 | +770 | +806 | +851 | +781 | +818 | 2.50×10¹³ |
| 900 | 3×10¹⁸ | −0.538 | +675 | +712 | +757 | +687 | +725 | 7.49×10¹³ |
| 900 | 10¹⁹ | −0.445 | +572 | +608 | +653 | +583 | +621 | 2.49×10¹⁴ |
| 900 | 3×10¹⁹ | −0.360 | +477 | +513 | +559 | +489 | +527 | 7.46×10¹⁴ |
| 900 | 10²⁰ | −0.265 | +374 | +410 | +457 | +385 | +424 | 2.46×10¹⁵ |
| 900 | 3×10²⁰ | −0.177 | +280 | +314 | +369 | +291 | +332 | 7.12×10¹⁵ |
| 900 | 10²¹ | −0.073 | +181 | +209 | +289 | +191 | +241 | 2.11×10¹⁶ |

With four different tenths of the k-points left out of the fit, the mean S at 300 K and 10¹⁹ holes per cm³ is +490.9, +490.3, +490.8 and +491.1.

With electrons, which are too heavy for band transport, so that these are formal values, BoltzTraP2's sums give the following, with S in μV/K:

| T (K) | Net doping per cm³ | Fermi level into the band (eV) | S xx | S yy | S zz | Mean S | Mean S in the second model | σ/τ (S/(m s)) |
| --- | --- | --- | --- | --- | --- | --- | --- | --- |
| 300 | 10¹⁷ | −0.206 | −866 | −899 | −813 | −876 | −871 | 9.11×10¹⁴ |
| 300 | 3×10¹⁷ | −0.178 | −771 | −804 | −718 | −782 | −776 | 2.73×10¹⁵ |
| 300 | 10¹⁸ | −0.147 | −667 | −701 | −614 | −678 | −673 | 9.11×10¹⁵ |
| 300 | 3×10¹⁸ | −0.118 | −573 | −606 | −520 | −583 | −578 | 2.73×10¹⁶ |
| 300 | 10¹⁹ | −0.087 | −469 | −502 | −417 | −480 | −475 | 9.10×10¹⁶ |
| 300 | 3×10¹⁹ | −0.058 | −375 | −407 | −323 | −385 | −381 | 2.73×10¹⁷ |
| 300 | 10²⁰ | −0.024 | −273 | −303 | −225 | −283 | −280 | 9.05×10¹⁷ |
| 300 | 3×10²⁰ | +0.013 | −183 | −207 | −142 | −191 | −192 | 2.71×10¹⁸ |
| 300 | 10²¹ | +0.078 | −95 | −89 | −65 | −93 | −94 | 9.52×10¹⁸ |
| 600 | 10¹⁷ | −0.453 | −929 | −928 | −886 | −928 | −922 | 9.01×10¹⁴ |
| 600 | 3×10¹⁷ | −0.396 | −834 | −833 | −792 | −834 | −827 | 2.70×10¹⁵ |
| 600 | 10¹⁸ | −0.334 | −730 | −730 | −688 | −730 | −724 | 9.01×10¹⁵ |
| 600 | 3×10¹⁸ | −0.277 | −636 | −635 | −593 | −635 | −629 | 2.70×10¹⁶ |
| 600 | 10¹⁹ | −0.215 | −532 | −531 | −490 | −532 | −525 | 9.01×10¹⁶ |
| 600 | 3×10¹⁹ | −0.157 | −437 | −436 | −395 | −437 | −430 | 2.70×10¹⁷ |
| 600 | 10²⁰ | −0.092 | −333 | −331 | −292 | −333 | −326 | 9.01×10¹⁷ |
| 600 | 3×10²⁰ | −0.028 | −239 | −233 | −200 | −237 | −230 | 2.70×10¹⁸ |
| 600 | 10²¹ | +0.064 | −134 | −117 | −101 | −128 | −117 | 8.84×10¹⁸ |
| 900 | 10¹⁷ | −0.715 | −951 | −944 | −927 | −949 | −938 | 8.19×10¹⁴ |
| 900 | 3×10¹⁷ | −0.630 | −856 | −850 | −832 | −854 | −843 | 2.46×10¹⁵ |
| 900 | 10¹⁸ | −0.537 | −752 | −746 | −728 | −750 | −739 | 8.19×10¹⁵ |
| 900 | 3×10¹⁸ | −0.452 | −657 | −651 | −634 | −655 | −645 | 2.46×10¹⁶ |
| 900 | 10¹⁹ | −0.358 | −554 | −548 | −530 | −552 | −541 | 8.19×10¹⁶ |
| 900 | 3×10¹⁹ | −0.272 | −459 | −453 | −435 | −457 | −446 | 2.45×10¹⁷ |
| 900 | 10²⁰ | −0.176 | −355 | −348 | −332 | −352 | −341 | 8.15×10¹⁷ |
| 900 | 3×10²⁰ | −0.084 | −259 | −251 | −239 | −256 | −244 | 2.41×10¹⁸ |
| 900 | 10²¹ | +0.035 | −150 | −141 | −141 | −147 | −133 | 7.60×10¹⁸ |

With four different tenths of the k-points left out of the fit, the mean S at 300 K and 10¹⁹ electrons per cm³ is −477.4, −481.2, −484.5 and −488.8.

### Limits

The error bar on a Seebeck coefficient from the bands alone is its largest change when a tenth of the k-points is left out of the fit. That covers the sampling alone, and not the functional or the model. Two of the electrons' bands meet within 0.1 eV of the edge. The series rounds such a crossing, which can move the mass by more than its error bar. No Hubbard term is added. The moments were started opposed, as in the lowest of the calculated orders, and the cell ended with 4.0 μB. That state is kept at every temperature. That parts the two spins' edges by 17 meV for holes and 0 meV for electrons. Once heat disorders the moments both spins would count alike, which can double a band's effective density of states and add up to (k/e) ln 2 to the size of its Seebeck coefficient. Any open shell's filling is the one in which the run settled, and wasn't compared with others. No power factor is given. Moments that heat has disordered would scatter the carriers and change their bands, which this calculation leaves out. The holes are so heavy that they may hop, and the Seebeck coefficient of a band then doesn't apply. The electrons are so heavy that they may hop, and the Seebeck coefficient of a band then doesn't apply. The bands are taken as rigid, and as they are at 0 K. Whether the crystal can be doped so far, or survives these temperatures, isn't decided here.
